# Raman spectrum: Ba5Mg4Br18, polymorph S1

The nominal charges in Ba5Mg4Br18 are Ba +2, Mg +2 and Br -1.

## The Raman tensors

A vibration scatters light if it changes the polarisability. The modes are from r²SCAN+rVV10. Third-order perturbation theory in r²SCAN, in our DFT code, gives how a shift of each atom changes the cell's polarisability. It also gives an estimate of its own error.

It returned these slopes of the polarisability in Å², for a shift of each atom along each axis, and 0.0335 Å² as its estimate of any one's error. They were then made to sum to zero over the atoms, and averaged over the symmetry.

| Atom | Shift | xx | yy | zz | yz | xz | xy |
| --- | --- | --- | --- | --- | --- | --- | --- |
| Mg1 | x | -0.0402 | -0.1295 | 0.0629 | 0.0280 | 0.0187 | -0.0894 |
| Mg1 | y | 0.1233 | 0.1019 | 0.0861 | 0.0036 | -0.1757 | 0.1205 |
| Mg1 | z | -0.5319 | -0.0912 | -1.0940 | -0.1744 | -0.1641 | -0.1189 |
| Mg2 | x | -0.7044 | -0.3090 | 0.2991 | 0.1477 | -0.1625 | -0.0378 |
| Mg2 | y | 0.4888 | 0.3147 | -0.0411 | 0.3958 | 0.0702 | -0.1693 |
| Mg2 | z | -0.3663 | 0.5616 | 0.7282 | 0.0151 | -0.1636 | -0.0302 |
| Mg3 | x | -0.8061 | -0.7067 | 0.2848 | 0.1342 | 0.4001 | -0.3332 |
| Mg3 | y | 0.2199 | -0.1793 | -0.1196 | 0.5388 | -0.2667 | -0.6022 |
| Mg3 | z | 1.0346 | -0.0290 | 1.6395 | -0.2095 | -0.1112 | 0.4294 |
| Mg4 | x | 0.3965 | -0.6000 | 0.6095 | -0.3409 | -0.5727 | 0.1246 |
| Mg4 | y | 0.1681 | -0.3614 | 0.3824 | 0.4570 | 0.0437 | 0.7184 |
| Mg4 | z | 0.2795 | 0.4191 | 0.3762 | -0.1743 | 0.0999 | 0.9851 |
| Br1 | x | 1.7575 | 0.2842 | 1.2897 | 0.3944 | 0.3251 | 0.8732 |
| Br1 | y | 2.1474 | 2.8358 | 2.0087 | -0.9096 | 0.5832 | -0.2651 |
| Br1 | z | 0.2753 | -0.7883 | 0.8770 | 1.0570 | 0.8269 | 0.5640 |
| Br2 | x | 1.3627 | -0.8414 | 0.2386 | -0.2292 | 1.1891 | -1.8414 |
| Br2 | y | -2.1073 | 1.1065 | -0.5974 | 1.5497 | -0.1687 | -0.6476 |
| Br2 | z | 2.7111 | 2.2438 | 2.7398 | 0.0082 | 0.4602 | -0.4237 |
| Br3 | x | 0.0610 | 1.2518 | -0.2295 | -0.0258 | -0.4285 | -0.0699 |
| Br3 | y | -0.1843 | 2.1422 | -0.6348 | -1.9222 | -0.1411 | 1.2774 |
| Br3 | z | -1.5836 | -2.9129 | -4.1383 | -0.4823 | -0.3374 | -0.4688 |
| Br4 | x | -1.9613 | -0.8790 | -2.0169 | 0.6562 | -0.6589 | 0.5617 |
| Br4 | y | 1.1728 | 2.0789 | 1.1359 | 1.3268 | 0.7216 | -0.2945 |
| Br4 | z | -0.6201 | 1.2550 | -0.6915 | 0.4032 | -1.3722 | 0.7957 |
| Br5 | x | -3.4994 | -1.2519 | -1.4724 | 0.0155 | -0.6442 | 0.1670 |
| Br5 | y | 0.6100 | 2.1609 | 2.5088 | -0.5739 | -0.1315 | -0.5645 |
| Br5 | z | -1.2666 | -0.6894 | -2.9989 | 1.2366 | -0.1825 | -0.2703 |
| Br6 | x | -0.1397 | -0.8548 | 1.4057 | -0.6743 | -0.0728 | 0.6272 |
| Br6 | y | 0.0206 | -3.2622 | -1.7502 | -1.4710 | -0.8239 | -1.0114 |
| Br6 | z | 0.0555 | -0.9908 | 1.7198 | -1.0102 | 1.7717 | -0.8355 |
| Br7 | x | 3.6169 | 1.6650 | 1.5544 | 0.7084 | 0.1361 | 0.5502 |
| Br7 | y | 1.2016 | 1.4073 | 1.6008 | -0.5748 | 0.9388 | 0.3904 |
| Br7 | z | 0.6457 | 0.4144 | 2.2547 | 0.7800 | 0.5512 | 0.7932 |
| Br8 | x | -1.9697 | 0.2656 | -0.5228 | 0.5376 | 0.9326 | -0.4568 |
| Br8 | y | -0.2428 | 2.0725 | 1.9783 | 1.4604 | 0.4393 | 0.2626 |
| Br8 | z | 0.8563 | 0.8206 | -1.4540 | 1.4338 | -0.2770 | 0.3690 |
| Br9 | x | 2.7796 | 1.1264 | 1.9564 | -1.1742 | 0.6012 | -0.5180 |
| Br9 | y | -1.1281 | -1.8455 | -1.2612 | -0.9831 | -1.2768 | 0.4774 |
| Br9 | z | 1.2563 | -0.6392 | 2.2588 | -0.5320 | 1.2078 | -1.2097 |
| Br10 | x | 0.4113 | 0.8407 | -2.0986 | 0.1010 | 0.5238 | -0.6005 |
| Br10 | y | -1.1732 | -2.5147 | -1.6289 | -0.8886 | 0.5165 | 0.5879 |
| Br10 | z | 0.1568 | -0.8986 | -0.4578 | -0.3847 | -2.6726 | 0.1889 |
| Br11 | x | -2.8031 | -0.3725 | -0.7220 | -0.4878 | 0.2010 | 0.4620 |
| Br11 | y | 0.1715 | -2.0054 | -2.1363 | 1.3533 | -0.0984 | 0.0878 |
| Br11 | z | 0.0673 | 1.1885 | -0.6545 | -1.5430 | -0.3085 | -0.1957 |
| Br12 | x | -1.6430 | 1.2174 | 0.3697 | 0.1005 | -1.2236 | 1.8240 |
| Br12 | y | 2.2115 | -1.1426 | 1.3040 | -1.0971 | 0.0983 | 1.1704 |
| Br12 | z | -2.2471 | -2.1503 | -2.2493 | 0.6848 | 0.0827 | 0.3727 |
| Br13 | x | 2.0073 | 0.1165 | 0.2407 | 0.7988 | -0.1684 | -0.9102 |
| Br13 | y | -0.5516 | 2.1561 | 1.8450 | -1.4291 | 0.5783 | -0.3315 |
| Br13 | z | 0.3821 | -0.9885 | 1.6336 | 1.4635 | 0.0961 | 0.6627 |
| Br14 | x | -0.3170 | 0.4114 | -1.0540 | 0.1749 | 0.9498 | -1.8767 |
| Br14 | y | -2.9797 | -1.5428 | -0.5163 | 0.8518 | -0.3848 | 0.4299 |
| Br14 | z | 1.2260 | 1.8079 | 1.5777 | 0.2238 | -0.5549 | -0.2991 |
| Br15 | x | 1.7731 | -0.9322 | 0.0935 | 0.4416 | 1.2127 | 1.8064 |
| Br15 | y | 2.0631 | -1.2413 | 0.9429 | 1.2527 | 0.4827 | -0.8715 |
| Br15 | z | 2.4986 | 2.1745 | 2.4807 | 0.2971 | 0.2645 | 0.6785 |
| Br16 | x | -1.3042 | 0.7538 | -0.1384 | 0.0763 | -1.0105 | -1.9070 |
| Br16 | y | -2.2569 | 1.2286 | -0.9771 | -1.3145 | 0.2019 | 0.6224 |
| Br16 | z | -2.2110 | -2.2249 | -2.5464 | -0.3548 | -0.3288 | -0.1575 |
| Br17 | x | -1.0275 | -0.8712 | -1.0858 | -0.9467 | 0.1485 | -0.4541 |
| Br17 | y | -1.1389 | -1.8085 | -1.4707 | 1.2729 | -0.9464 | -0.3794 |
| Br17 | z | 0.4493 | 1.2360 | 0.6024 | -0.6662 | -0.4241 | -0.9402 |
| Br18 | x | 2.1197 | -0.2752 | -0.0050 | -0.5150 | -0.4833 | -0.2077 |
| Br18 | y | -0.6107 | -2.0546 | -2.3493 | -1.4039 | -0.1393 | -0.5789 |
| Br18 | z | -0.5650 | -0.8759 | 1.1913 | -1.7653 | -0.2399 | -0.2191 |
| Ba1 | x | 0.6473 | -1.1206 | -0.2683 | 0.1133 | 1.2674 | 1.0683 |
| Ba1 | y | 1.4107 | -0.2807 | 0.0135 | -1.3599 | 0.0386 | -0.6990 |
| Ba1 | z | 0.1884 | -1.8056 | -1.6199 | -0.2860 | -0.6390 | -0.5447 |
| Ba2 | x | -1.1575 | 1.1430 | 0.3186 | 0.0866 | -0.9338 | 1.3164 |
| Ba2 | y | 1.2456 | 0.5330 | 0.3105 | 1.3445 | -0.3734 | 0.7134 |
| Ba2 | z | -1.1896 | 1.3059 | -0.6324 | 0.3227 | 0.7404 | 0.1426 |
| Ba3 | x | 0.7267 | -1.2793 | -0.5277 | -0.0586 | 0.8936 | -0.7725 |
| Ba3 | y | -0.9201 | 0.4850 | -0.0321 | -1.5003 | 0.0516 | -1.0035 |
| Ba3 | z | 0.3240 | -1.7237 | -1.0271 | -0.0345 | -0.8812 | -0.0348 |
| Ba4 | x | -0.7563 | 1.1867 | 0.4367 | -0.3621 | -1.0049 | -0.7810 |
| Ba4 | y | -0.8313 | 0.3742 | -0.6117 | 1.0661 | -0.2592 | 0.7458 |
| Ba4 | z | -1.2606 | 0.9240 | -0.6795 | -0.4062 | 0.9751 | -0.2519 |
| Ba5 | x | 0.4694 | 0.1606 | 0.9812 | 0.2997 | -1.4355 | 1.4751 |
| Ba5 | y | 0.8701 | -0.7586 | 0.0099 | 2.5547 | 0.4211 | -0.1859 |
| Ba5 | z | -0.5647 | 2.4572 | 0.1640 | 0.0973 | 1.5809 | 0.0185 |

Summing over the atoms with a mode's eigenvector, over the roots of the masses, gives its Raman tensor, in Å²/√amu. A degenerate mode has one for each partner.

| cm⁻¹ | Symmetry | xx | yy | zz | yz | xz | xy |
| --- | --- | --- | --- | --- | --- | --- | --- |
| 26.6 | A | -0.029 | -0.072 | -0.061 | -0.059 | 0.053 | 0.019 |
| 31.2 | A | -0.086 | -0.048 | 0.002 | -0.039 | 0.008 | -0.045 |
| 34.3 | A | -0.014 | -0.012 | -0.079 | -0.040 | -0.033 | 0.007 |
| 39.2 | A | -0.090 | -0.004 | 0.080 | 0.017 | -0.005 | -0.013 |
| 41.7 | A | -0.110 | -0.034 | 0.109 | 0.023 | -0.032 | 0.012 |
| 45.6 | A | -0.005 | -0.023 | -0.124 | -0.020 | 0.037 | 0.072 |
| 47.4 | A | 0.012 | 0.080 | 0.031 | 0.062 | 0.025 | 0.149 |
| 48.4 | A | -0.196 | 0.038 | -0.024 | 0.003 | -0.037 | 0.056 |
| 52.4 | A | 0.082 | -0.077 | 0.112 | 0.062 | -0.024 | -0.068 |
| 54.8 | A | 0.116 | -0.015 | -0.075 | 0.097 | -0.030 | 0.100 |
| 56.4 | A | -0.119 | 0.048 | -0.233 | -0.042 | 0.058 | -0.118 |
| 56.8 | A | 0.013 | 0.032 | 0.082 | 0.034 | 0.018 | 0.043 |
| 58.9 | A | 0.039 | 0.098 | 0.147 | 0.044 | -0.033 | 0.069 |
| 60.9 | A | 0.065 | 0.049 | 0.013 | 0.057 | -0.002 | -0.136 |
| 63.4 | A | 0.191 | -0.040 | 0.105 | 0.007 | -0.035 | -0.115 |
| 64.7 | A | 0.065 | -0.026 | -0.062 | -0.027 | -0.033 | 0.037 |
| 67.0 | A | 0.031 | 0.011 | -0.150 | 0.070 | -0.010 | -0.046 |
| 67.8 | A | -0.153 | 0.046 | 0.173 | 0.007 | -0.066 | -0.047 |
| 69.8 | A | -0.170 | -0.001 | -0.207 | -0.033 | -0.003 | -0.006 |
| 72.2 | A | 0.047 | -0.078 | -0.034 | -0.096 | -0.045 | 0.087 |
| 73.3 | A | -0.095 | 0.177 | 0.121 | 0.088 | 0.064 | 0.066 |
| 74.9 | A | -0.082 | 0.010 | -0.093 | -0.094 | 0.022 | 0.114 |
| 75.3 | A | -0.067 | -0.026 | -0.155 | 0.097 | -0.022 | 0.056 |
| 79.7 | A | -0.055 | 0.116 | 0.139 | -0.067 | -0.056 | -0.009 |
| 81.3 | A | -0.181 | 0.072 | -0.010 | -0.074 | -0.102 | 0.036 |
| 82.2 | A | 0.034 | -0.054 | 0.011 | -0.202 | -0.071 | 0.160 |
| 83.9 | A | 0.007 | -0.156 | 0.036 | -0.021 | -0.004 | 0.001 |
| 84.8 | A | 0.009 | 0.028 | 0.119 | 0.127 | 0.092 | 0.064 |
| 87.7 | A | 0.005 | 0.013 | 0.029 | -0.035 | 0.003 | -0.107 |
| 88.3 | A | -0.017 | 0.147 | 0.035 | -0.069 | 0.003 | -0.030 |
| 89.8 | A | 0.078 | -0.049 | -0.070 | 0.093 | -0.027 | 0.004 |
| 90.3 | A | 0.031 | 0.029 | 0.093 | 0.007 | 0.047 | 0.108 |
| 92.4 | A | 0.114 | 0.049 | 0.095 | -0.205 | -0.005 | 0.136 |
| 92.9 | A | -0.047 | 0.112 | -0.068 | -0.091 | -0.017 | 0.025 |
| 94.7 | A | 0.095 | -0.133 | -0.049 | -0.014 | -0.041 | -0.063 |
| 95.8 | A | 0.026 | 0.089 | -0.141 | 0.029 | -0.021 | -0.025 |
| 96.8 | A | 0.161 | 0.043 | 0.032 | 0.094 | -0.100 | -0.030 |
| 97.9 | A | -0.253 | -0.051 | -0.002 | 0.047 | 0.098 | -0.024 |
| 98.9 | A | 0.049 | -0.007 | -0.096 | 0.003 | -0.028 | -0.095 |
| 101.0 | A | -0.060 | -0.092 | 0.169 | -0.219 | 0.018 | 0.003 |
| 103.2 | A | -0.272 | 0.013 | -0.130 | 0.177 | -0.047 | -0.097 |
| 104.8 | A | -0.070 | -0.019 | -0.116 | -0.073 | 0.100 | 0.089 |
| 105.6 | A | 0.230 | -0.037 | -0.035 | 0.142 | -0.059 | -0.045 |
| 107.5 | A | 0.132 | -0.041 | -0.021 | 0.107 | 0.049 | 0.079 |
| 109.8 | A | 0.021 | 0.083 | -0.005 | 0.225 | -0.051 | -0.026 |
| 110.0 | A | 0.227 | -0.125 | 0.142 | -0.104 | 0.116 | -0.012 |
| 114.1 | A | -0.006 | -0.085 | 0.085 | 0.013 | -0.062 | 0.094 |
| 115.7 | A | -0.013 | 0.057 | 0.049 | 0.003 | -0.044 | 0.061 |
| 118.9 | A | -0.026 | -0.030 | 0.108 | 0.102 | 0.187 | -0.124 |
| 122.2 | A | -0.138 | 0.145 | -0.092 | -0.083 | -0.199 | 0.000 |
| 122.6 | A | 0.140 | 0.081 | -0.076 | 0.052 | -0.229 | 0.040 |
| 123.5 | A | -0.284 | 0.269 | -0.084 | 0.056 | -0.056 | 0.094 |
| 123.7 | A | 0.156 | -0.104 | 0.056 | 0.213 | -0.014 | -0.068 |
| 126.6 | A | -0.080 | -0.429 | -0.101 | -0.039 | 0.032 | 0.063 |
| 128.0 | A | -0.162 | -0.253 | -0.062 | 0.049 | 0.134 | -0.130 |
| 128.6 | A | 0.368 | -0.267 | -0.095 | 0.005 | 0.015 | 0.018 |
| 129.3 | A | -0.015 | -0.162 | 0.029 | -0.011 | 0.027 | -0.015 |
| 132.3 | A | 0.050 | -0.299 | -0.129 | 0.158 | -0.079 | 0.172 |
| 134.1 | A | 0.332 | 0.298 | 0.409 | -0.041 | 0.174 | 0.050 |
| 135.3 | A | -0.109 | 0.297 | 0.048 | 0.067 | -0.088 | 0.082 |
| 138.2 | A | 0.092 | -0.192 | -0.056 | -0.064 | 0.002 | -0.073 |
| 143.8 | A | 0.168 | 0.216 | 0.195 | 0.344 | 0.148 | 0.158 |
| 144.9 | A | 0.664 | 0.449 | 0.571 | -0.048 | 0.207 | -0.099 |
| 146.7 | A | -0.520 | -0.575 | -0.676 | -0.059 | -0.109 | -0.018 |
| 151.5 | A | -0.161 | -0.232 | -0.105 | 0.290 | -0.090 | 0.293 |
| 165.5 | A | -0.172 | -0.059 | -0.318 | 0.049 | 0.257 | -0.145 |
| 171.0 | A | -0.208 | -0.340 | -0.052 | 0.087 | -0.021 | -0.090 |
| 189.9 | A | 0.023 | 0.096 | 0.242 | 0.081 | 0.121 | 0.189 |
| 204.4 | A | 0.115 | 0.081 | -0.079 | 0.031 | 0.042 | 0.024 |
| 210.8 | A | -0.068 | -0.057 | -0.065 | -0.017 | 0.004 | -0.026 |
| 225.1 | A | -0.058 | -0.089 | -0.013 | -0.086 | -0.020 | 0.027 |
| 237.1 | A | -0.064 | -0.033 | -0.095 | -0.043 | 0.047 | -0.066 |
| 239.1 | A | 0.100 | 0.083 | 0.076 | 0.020 | -0.027 | 0.048 |
| 255.9 | A | 0.225 | -0.035 | 0.320 | -0.107 | -0.028 | 0.055 |
| 263.4 | A | 0.043 | -0.068 | -0.063 | 0.080 | -0.055 | -0.203 |
| 277.6 | A | -0.249 | -0.022 | -0.261 | -0.041 | -0.067 | -0.029 |
| 282.2 | A | 0.043 | 0.102 | -0.193 | -0.027 | 0.118 | -0.041 |
| 288.2 | A | -0.008 | 0.164 | 0.327 | -0.027 | 0.016 | 0.011 |

## The lines of a powder

A powder sees only a tensor's mean a and its anisotropy γ, summed in squares over any partners. The activity, here for each primitive cell, is 45a² + 7γ², and the depolarisation ratio is 3γ²/(45a² + 4γ²), which is 0.75 unless the mode keeps the whole symmetry. For the strongest line, at 145 cm⁻¹ (A), a² = 0.3150 and γ² = 0.1996 Å⁴/amu, so 45a² + 7γ² = 15.57. A line's area is the activity times (ν₀ − ν)⁴ (n + 1)/ν, where ν₀ is the laser's 18,797 cm⁻¹ and n is the mode's occupation, here 0.997 at 300 K. These modes include polar ones. Light that is sent straight back makes a wave along its own path, whose field mixes those modes and moves some of their scattering to other frequencies. So the waves were found for 300 directions, and each one's scattering was shared among the modes that it is made of, with a weight of 1/(1 + (Δ/15 cm⁻¹)⁴) for its distance Δ from each. That usually lowers a polar line's activity, and mixing can raise it. The depolarisation ratios are those of the plain tensors. For this line the activity that is seen becomes 12.73. As the share of the light that is sent straight back, this line's is 14.5 × 10⁻⁹ per cm and steradian.

| cm⁻¹ | Symmetry | a² | γ² | Activity (Å⁴/amu) | Activity seen | Depolarisation | Area (strongest = 100) | Kinetic energy and motion |
| --- | --- | --- | --- | --- | --- | --- | --- | --- |
| 26.6 | A | 0.0029 | 0.0216 | 0.282 | 0.260 | 0.30 | 47.6 | Br 62%, Ba 35% |
| 31.2 | A | 0.0019 | 0.0168 | 0.205 | 0.206 | 0.33 | 27.8 | Br 56%, Ba 41% |
| 34.3 | A | 0.0012 | 0.0126 | 0.143 | 0.133 | 0.36 | 14.9 | Br 57%, Ba 37% |
| 39.2 | A | 0 | 0.0232 | 0.163 | 0.150 | 0.74 | 13.0 | Br 64%, Ba 31% |
| 41.7 | A | 0.0001 | 0.0423 | 0.302 | 0.318 | 0.72 | 24.4 | Br 62%, Ba 34% |
| 45.6 | A | 0.0026 | 0.0334 | 0.350 | 0.414 | 0.40 | 26.9 | Br 70%, Ba 28% |
| 47.4 | A | 0.0017 | 0.0835 | 0.660 | 0.626 | 0.61 | 37.9 | Br 60%, Ba 38% |
| 48.4 | A | 0.0037 | 0.0577 | 0.571 | 0.509 | 0.44 | 29.6 | Br 64%, Ba 32% |
| 52.4 | A | 0.0015 | 0.0582 | 0.475 | 0.486 | 0.58 | 24.3 | Br 61%, Ba 37% |
| 54.8 | A | 0.0001 | 0.0898 | 0.632 | 0.580 | 0.74 | 26.6 | Br 64%, Ba 34% |
| 56.4 | A | 0.0103 | 0.117 | 1.28 | 1.24 | 0.38 | 53.7 | Br 71%, Ba 28% |
| 56.8 | A | 0.0018 | 0.0137 | 0.177 | 0.295 | 0.30 | 12.7 | Ba 51%, Br 48% |
| 58.9 | A | 0.0089 | 0.0320 | 0.626 | 0.640 | 0.18 | 25.6 | Ba 52%, Br 47% |
| 60.9 | A | 0.0018 | 0.0677 | 0.554 | 0.510 | 0.58 | 19.2 | Br 60%, Ba 36% |
| 63.4 | A | 0.0072 | 0.0841 | 0.915 | 0.820 | 0.38 | 28.6 | Br 82%, Ba 15% |
| 64.7 | A | 0.0001 | 0.0225 | 0.160 | 0.307 | 0.73 | 10.3 | Br 57%, Ba 41% |
| 67.0 | A | 0.0013 | 0.0508 | 0.414 | 0.600 | 0.58 | 18.9 | Br 66%, Ba 31% |
| 67.8 | A | 0.0005 | 0.101 | 0.727 | 0.562 | 0.71 | 17.3 | Br 67%, Ba 29% |
| 69.8 | A | 0.0158 | 0.0398 | 0.991 | 1.04 | 0.14 | 30.4 | Br 71%, Ba 27% |
| 72.2 | A | 0.0005 | 0.0684 | 0.500 | 0.484 | 0.70 | 13.3 | Br 73%, Ba 25% |
| 73.3 | A | 0.0046 | 0.110 | 0.974 | 0.931 | 0.51 | 24.8 | Br 80% |
| 74.9 | A | 0.0031 | 0.0765 | 0.673 | 0.717 | 0.52 | 18.4 | Br 69%, Ba 29% |
| 75.3 | A | 0.0068 | 0.0524 | 0.674 | 0.646 | 0.30 | 16.4 | Br 78%, Ba 18% |
| 79.7 | A | 0.0045 | 0.0567 | 0.599 | 0.639 | 0.40 | 14.6 | Br 84%, Ba 15% |
| 81.3 | A | 0.0016 | 0.101 | 0.777 | 0.869 | 0.64 | 19.1 | Br 82%, Ba 17% |
| 82.2 | A | 0 | 0.220 | 1.54 | 1.33 | 0.75 | 28.8 | Br 82%, Ba 17% |
| 83.9 | A | 0.0014 | 0.0334 | 0.297 | 0.372 | 0.51 | 7.7 | Br 74%, Ba 24% |
| 84.8 | A | 0.0027 | 0.0963 | 0.796 | 0.811 | 0.57 | 16.5 | Br 66%, Ba 31% |
| 87.7 | A | 0.0002 | 0.0388 | 0.282 | 0.297 | 0.70 | 5.7 | Br 89% |
| 88.3 | A | 0.0030 | 0.0382 | 0.402 | 0.425 | 0.40 | 8.0 | Br 83%, Ba 16% |
| 89.8 | A | 0.0002 | 0.0471 | 0.338 | 0.323 | 0.72 | 5.9 | Br 74%, Ba 23% |
| 90.3 | A | 0.0026 | 0.0456 | 0.436 | 0.504 | 0.46 | 9.1 | Br 80%, Ba 16% |
| 92.4 | A | 0.0074 | 0.185 | 1.63 | 0.932 | 0.52 | 16.2 | Br 84% |
| 92.9 | A | 0 | 0.0566 | 0.396 | 0.595 | 0.75 | 10.3 | Br 80%, Ba 18% |
| 94.7 | A | 0.0008 | 0.0573 | 0.438 | 0.568 | 0.64 | 9.5 | Br 86% |
| 95.8 | A | 0.0001 | 0.0483 | 0.341 | 0.423 | 0.74 | 6.9 | Br 81%, Ba 15% |
| 96.8 | A | 0.0062 | 0.0745 | 0.801 | 0.835 | 0.39 | 13.4 | Br 87% |
| 97.9 | A | 0.0104 | 0.0902 | 1.10 | 1.14 | 0.33 | 17.9 | Br 81%, Ba 17% |
| 98.9 | A | 0.0003 | 0.0457 | 0.335 | 0.535 | 0.69 | 8.2 | Br 81% |
| 101.0 | A | 0 | 0.205 | 1.44 | 1.26 | 0.75 | 18.7 | Br 82%, Ba 16% |
| 103.2 | A | 0.0168 | 0.190 | 2.08 | 1.93 | 0.38 | 27.5 | Br 86% |
| 104.8 | A | 0.0047 | 0.0774 | 0.752 | 0.984 | 0.45 | 13.7 | Br 70%, Ba 28% |
| 105.6 | A | 0.0028 | 0.147 | 1.16 | 1.07 | 0.62 | 14.7 | Br 88% |
| 107.5 | A | 0.0005 | 0.0869 | 0.632 | 0.731 | 0.70 | 9.7 | Br 91% |
| 109.8 | A | 0.0011 | 0.168 | 1.22 | 1.18 | 0.70 | 15.1 | Br 83%, Ba 16% |
| 110.0 | A | 0.0066 | 0.174 | 1.52 | 1.25 | 0.53 | 15.9 | Br 80%, Ba 17% |
| 114.1 | A | 0 | 0.0601 | 0.421 | 0.462 | 0.75 | 5.5 | Br 87% |
| 115.7 | A | 0.0010 | 0.0215 | 0.194 | 0.310 | 0.50 | 3.6 | Br 82%, Ba 17% |
| 118.9 | A | 0.0003 | 0.201 | 1.42 | 1.42 | 0.74 | 15.7 | Br 82%, Ba 16% |
| 122.2 | A | 0.0008 | 0.209 | 1.50 | 1.74 | 0.72 | 18.4 | Br 82%, Ba 17% |
| 122.6 | A | 0.0023 | 0.208 | 1.56 | 1.52 | 0.67 | 15.9 | Br 85% |
| 123.5 | A | 0.0011 | 0.280 | 2.01 | 1.90 | 0.72 | 19.7 | Br 84% |
| 123.7 | A | 0.0013 | 0.203 | 1.48 | 1.58 | 0.70 | 16.3 | Br 86% |
| 126.6 | A | 0.0413 | 0.134 | 2.80 | 2.76 | 0.17 | 27.4 | Br 90% |
| 128.0 | A | 0.0253 | 0.139 | 2.11 | 2.15 | 0.25 | 20.9 | Br 86% |
| 128.6 | A | 0 | 0.325 | 2.28 | 2.28 | 0.75 | 22.0 | Br 84% |
| 129.3 | A | 0.0024 | 0.0332 | 0.342 | 0.717 | 0.41 | 6.9 | Br 89% |
| 132.3 | A | 0.0159 | 0.274 | 2.63 | 2.92 | 0.45 | 26.8 | Br 78%, Ba 21% |
| 134.1 | A | 0.120 | 0.113 | 6.20 | 4.62 | 0.06 | 41.5 | Br 78%, Ba 20% |
| 135.3 | A | 0.0062 | 0.184 | 1.56 | 3.27 | 0.54 | 28.9 | Br 85% |
| 138.2 | A | 0.0027 | 0.0891 | 0.745 | 1.85 | 0.56 | 15.7 | Br 75%, Ba 24% |
| 143.8 | A | 0.0372 | 0.498 | 5.16 | 7.53 | 0.41 | 59.9 | Br 87% |
| 144.9 | A | 0.315 | 0.200 | 15.6 | 12.7 | 0.04 | 100.0 | Br 90% |
| 146.7 | A | 0.348 | 0.0656 | 16.1 | 12.9 | 0.01 | 99.4 | Br 89% |
| 151.5 | A | 0.0275 | 0.546 | 5.06 | 4.83 | 0.48 | 35.1 | Br 91% |
| 165.5 | A | 0.0335 | 0.318 | 3.73 | 3.76 | 0.34 | 23.6 | Br 75%, Ba 17% |
| 171.0 | A | 0.0400 | 0.111 | 2.58 | 2.16 | 0.15 | 12.8 | Mg 65%, Br 32%; stretches Mg–Br |
| 189.9 | A | 0.0144 | 0.208 | 2.11 | 1.84 | 0.42 | 9.1 | Mg 83%; stretches Mg–Br |
| 204.4 | A | 0.0015 | 0.0419 | 0.362 | 0.308 | 0.53 | 1.4 | Mg 84%, Br 16%; stretches Mg–Br |
| 210.8 | A | 0.0040 | 0.0030 | 0.203 | 0.204 | 0.05 | 0.9 | Mg 89%; stretches Mg–Br |
| 225.1 | A | 0.0029 | 0.0301 | 0.340 | 0.358 | 0.36 | 1.4 | Mg 88%; stretches Mg–Br |
| 237.1 | A | 0.0041 | 0.0282 | 0.381 | 0.337 | 0.29 | 1.2 | Mg 88%; stretches Mg–Br |
| 239.1 | A | 0.0074 | 0.0107 | 0.410 | 0.474 | 0.09 | 1.6 | Mg 88%; stretches Mg–Br |
| 255.9 | A | 0.0290 | 0.147 | 2.34 | 1.81 | 0.23 | 5.6 | Mg 88%; stretches Mg–Br |
| 263.4 | A | 0.0009 | 0.163 | 1.18 | 1.31 | 0.71 | 3.9 | Mg 90%; stretches Mg–Br |
| 277.6 | A | 0.0314 | 0.0753 | 1.94 | 1.66 | 0.13 | 4.5 | Mg 88%; stretches Mg–Br |
| 282.2 | A | 0.0003 | 0.122 | 0.866 | 1.19 | 0.73 | 3.2 | Mg 87%; stretches Mg–Br |
| 288.2 | A | 0.0259 | 0.0878 | 1.78 | 1.43 | 0.17 | 3.7 | Mg 88%; stretches Mg–Br |

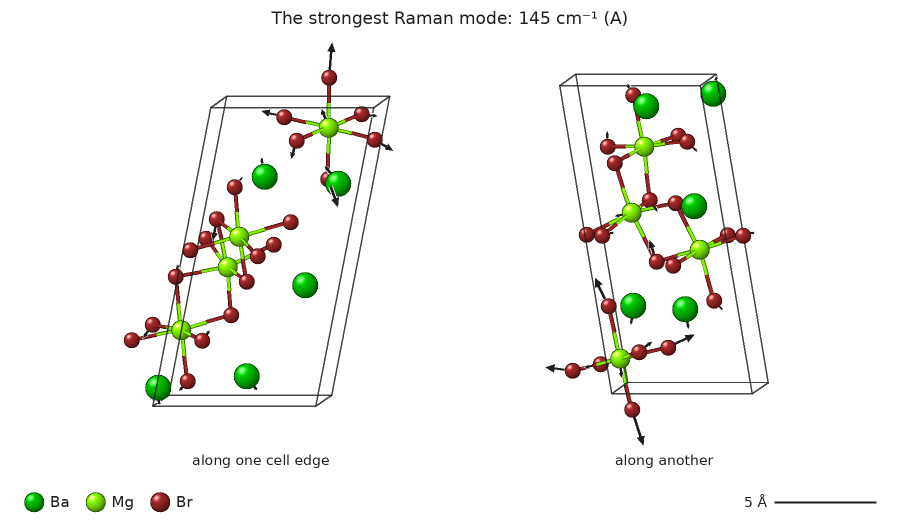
The strongest Raman mode of polymorph S1 of Ba5Mg4Br18, at 145 cm⁻¹ (A). Its kinetic energy and motion: Br 90%. The arrows give the atoms' displacements, much enlarged and seen along two edges of the cell. Those under 15% of the largest are left out.

With each line a Lorentzian of 6 cm⁻¹, an assumed width, the spectrum's peaks are as follows, in % of the tallest.

| cm⁻¹ | Height |
| --- | --- |
| 27 | 26.4 |
| 31 | 24.3 |
| 48 | 47.6 |
| 56 | 57.4 |
| 69 | 43.1 |
| 73 | 43.1 |
| 82 | 39.9 |
| 98 | 35.8 |
| 104 | 37.3 |
| 124 | 47.5 |
| 128 | 50.5 |
| 134 | 53.6 |
| 145 | 100.0 |
| 166 | 14.8 |
| 190 | 5.0 |
| 204 | 1.6 |
| 210 | 1.2 |
| 225 | 1.1 |
| 238 | 1.5 |
| 256 | 2.8 |
| 263 | 2.3 |
| 278 | 2.6 |
| 282 | 2.4 |
| 288 | 2.1 |

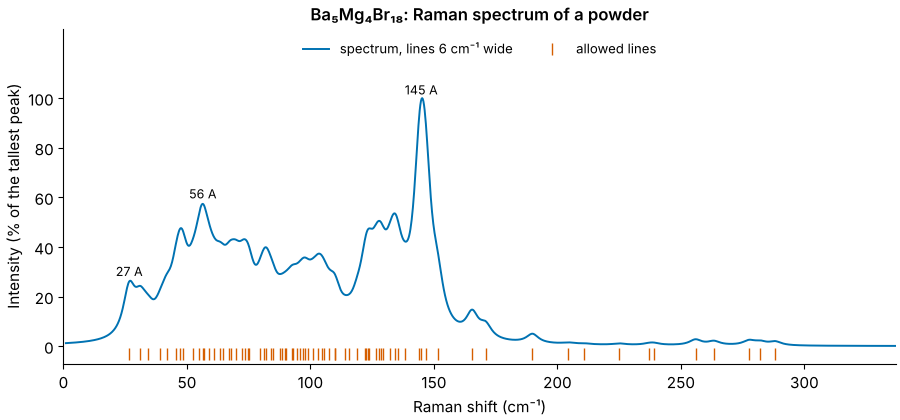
The Stokes Raman spectrum of a powder of polymorph S1 of Ba5Mg4Br18, for a laser at 532 nm and 300 K, with resonance left out, with an assumed width of 6 cm⁻¹. The ticks mark every real line that symmetry allows.

## Error bars

The program's estimate of 0.0335 Å² is 1% of the largest slope, 4.14 Å². An area goes as a slope's square, so the strongest lines' areas are within about 2%, and weak lines' less well.

The error bars are numerical, and rounded up. They leave out the functional's own error, which is usually the larger, and all effects of temperature.

```
Our DFT code, r²SCAN, the Raman tensors by third-order perturbation theory: 27 atoms (P1 at rest), 3×2×1 k-points, 500 eV, 14 s on one NVIDIA H100 GPU
```

## Limits

The polarisability is the static one. Widths are assumed, and overtones and longitudinal lines are left out.
